# Inelastic neutron scattering: LiCrGaCuCl6, polymorph F1

The nominal charges in LiCrGaCuCl6 are Li +1, Cr +3, Ga +1, Cu +1 and Cl -1.

The phonons here are calculated in the learned interatomic potential that was used for the structure search.

A neutron that creates a phonon loses that phonon's energy, so the scattering at each momentum transfer Q maps the spectrum. For one mode of angular frequency ω and eigenvector e, the strength is |Σ b·exp(−Q·U·Q/2)·(Q·e)/√m|²·(n + 1)·ħ/(2ω). Σ runs over the primitive cell's N atoms, b is the natural element's coherent scattering length in pymatgen's table, U the atom's mean square displacement, m its mass and n the mode's occupation. The dynamical matrix is taken at Q with the atoms' positions in its phases, so e already holds the phase factor through which the atoms interfere. S(Q, E) is the sum of the strengths in an energy bin, averaged over the directions of Q, and divided by N and by the bin's width. Modes under 0.1 THz are left out.

Polymorph F1's values are those of ordering F1-1 (P1, 20 atoms) alone. It stands for 100% of the weight at 300 K, which is its own and that of any other orderings that weren't calculated and are assigned to it. It is periodic, so disorder among the sites isn't included.

## Polymorph F1

The phonons are the learned potential's, from a supercell of 1960 atoms. In each of 40 shells of Q, 0.25 1/Å thick, 100 vectors were drawn at random. The table gives S(Q, E) in thousandths of fm² per meV and atom, averaged over ranges of Q in 1/Å. Empty rows are skipped. Below the optical modes the scattering comes from few of the vectors, and is the least sure. Warming fills the low modes, but its thermal factor also weakens every one-phonon line, so the warm spectrum can lie under the cold one at high energies.

| Energy (meV) | 20 K, Q 0 to 2 | 20 K, Q 2 to 4 | 20 K, Q 4 to 6 | 20 K, Q 6 to 8 | 20 K, Q 8 to 10 | 300 K, Q 2 to 10 |
| --- | --- | --- | --- | --- | --- | --- |
| 0.0 to 1.2 | 0.6 | 12.5 | 28.9 | 49.2 | 120.5 | 186.9 |
| 1.2 to 2.4 | 3.4 | 39.9 | 77.0 | 210.5 | 277.2 | 563.9 |
| 2.4 to 3.7 | 18.7 | 169.0 | 362.5 | 637.2 | 774.6 | 789.9 |
| 3.7 to 4.9 | 12.8 | 158.8 | 275.8 | 550.5 | 776.2 | 773.1 |
| 4.9 to 6.1 | 14.5 | 186.3 | 368.8 | 654.6 | 978.7 | 962.7 |
| 6.1 to 7.3 | 14.8 | 174.3 | 368.4 | 651.2 | 1047.1 | 839.9 |
| 7.3 to 8.6 | 14.2 | 144.0 | 306.9 | 539.8 | 821.3 | 633.0 |
| 8.6 to 9.8 | 17.7 | 149.0 | 356.1 | 619.0 | 954.6 | 627.9 |
| 9.8 to 11.0 | 17.3 | 150.6 | 347.8 | 620.1 | 918.7 | 552.8 |
| 11.0 to 12.2 | 13.5 | 107.2 | 256.7 | 452.2 | 665.1 | 368.5 |
| 12.2 to 13.5 | 6.6 | 54.8 | 132.1 | 229.7 | 346.3 | 194.6 |
| 13.5 to 14.7 | 11.6 | 93.2 | 230.0 | 429.6 | 606.1 | 306.6 |
| 14.7 to 15.9 | 11.6 | 80.0 | 204.8 | 366.1 | 526.1 | 271.1 |
| 15.9 to 17.1 | 6.3 | 48.5 | 132.2 | 218.6 | 313.1 | 151.6 |
| 17.1 to 18.4 | 6.5 | 45.6 | 116.3 | 207.8 | 300.2 | 144.7 |
| 18.4 to 19.6 | 6.8 | 50.3 | 138.2 | 229.3 | 339.3 | 166.1 |
| 19.6 to 20.8 | 6.2 | 42.2 | 100.8 | 180.0 | 264.0 | 125.7 |
| 20.8 to 22.0 | 5.4 | 32.0 | 81.0 | 153.1 | 211.6 | 98.0 |
| 22.0 to 23.2 | 2.2 | 11.1 | 32.6 | 61.6 | 79.6 | 36.4 |
| 23.2 to 24.5 | 6.5 | 48.4 | 127.9 | 215.2 | 310.6 | 123.1 |
| 24.5 to 25.7 | 5.2 | 35.3 | 87.2 | 161.7 | 235.8 | 89.6 |
| 25.7 to 26.9 | 4.3 | 32.2 | 85.9 | 149.0 | 208.0 | 82.8 |
| 26.9 to 28.1 | 4.3 | 29.2 | 79.4 | 128.5 | 178.9 | 64.3 |
| 28.1 to 29.4 | 3.6 | 23.5 | 59.4 | 102.6 | 147.3 | 51.8 |
| 29.4 to 30.6 | 4.2 | 21.8 | 63.2 | 110.7 | 141.3 | 49.5 |
| 30.6 to 31.8 | 3.2 | 17.4 | 46.3 | 82.7 | 120.9 | 39.0 |
| 31.8 to 33.0 | 2.9 | 16.5 | 43.8 | 66.8 | 101.7 | 38.3 |
| 33.0 to 34.3 | 4.7 | 26.4 | 65.9 | 125.8 | 172.3 | 64.1 |
| 34.3 to 35.5 | 1.7 | 10.8 | 25.4 | 41.3 | 64.8 | 22.3 |
| 35.5 to 36.7 | 2.1 | 11.8 | 33.1 | 59.0 | 77.5 | 27.1 |
| 36.7 to 37.9 | 3.3 | 14.1 | 41.9 | 69.1 | 102.2 | 33.2 |
| 37.9 to 39.1 | 2.5 | 11.4 | 33.3 | 55.0 | 80.7 | 25.7 |
| 39.1 to 40.4 | 4.1 | 16.2 | 50.3 | 87.4 | 120.6 | 39.3 |
| 40.4 to 41.6 | 3.2 | 11.8 | 39.8 | 66.1 | 87.8 | 28.8 |
| 41.6 to 42.8 | 3.7 | 14.1 | 44.0 | 71.6 | 108.1 | 32.2 |
| 42.8 to 44.0 | 2.2 | 8.2 | 24.9 | 44.7 | 55.3 | 17.5 |
| 44.0 to 45.3 | 0.6 | 2.8 | 9.2 | 15.6 | 25.7 | 6.4 |
| 46.5 to 47.7 | 1.9 | 8.4 | 25.1 | 46.8 | 63.4 | 17.7 |

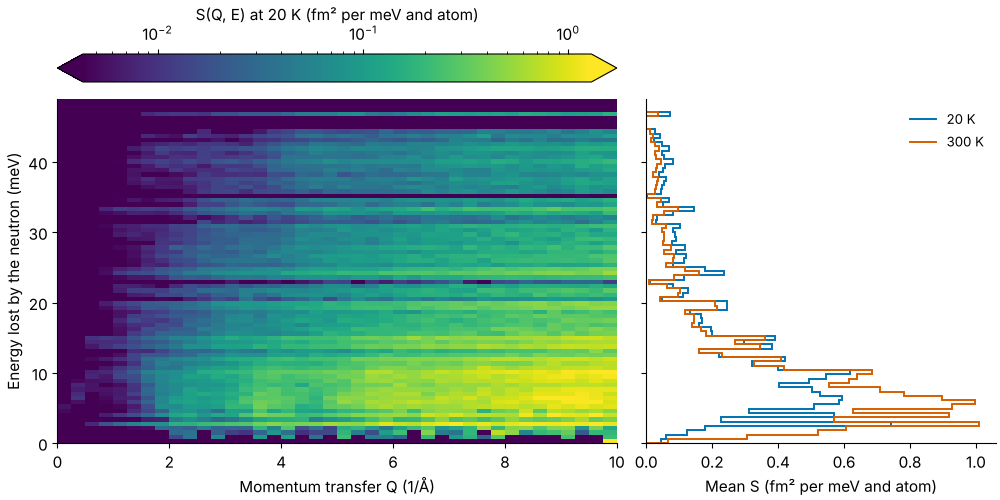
The coherent one-phonon scattering by a powder of F1 at 20 K (left, on a logarithmic scale), and its mean over Q from 2 to 10 1/Å at two temperatures (right). The speckle comes from sampling 100 vectors in each shell of Q.

These are the peaks of the mean spectrum at 20 K. A peak is a bin, 0.61 meV wide, that stands over three combined standard errors above the dip between it and any higher one. The search starts after the first bin that lies wholly above 0.1 THz, and at most the ten highest are listed.

| Energy (meV) | THz | S (fm² per meV and atom) | Standard error of S over ten batches of directions |
| --- | --- | --- | --- |
| 2.8 | 0.67 | 0.7438 | ±0.0144 |
| 4.0 | 0.96 | 0.5690 | ±0.0177 |
| 6.4 | 1.55 | 0.5924 | ±0.0106 |
| 10.1 | 2.44 | 0.6180 | ±0.0086 |
| 11.9 | 2.88 | 0.4207 | ±0.0076 |
| 13.8 | 3.33 | 0.3829 | ±0.0084 |
| 15.0 | 3.62 | 0.3904 | ±0.0063 |
| 19.3 | 4.66 | 0.2461 | ±0.0044 |
| 24.2 | 5.84 | 0.2361 | ±0.0053 |
| 33.3 | 8.06 | 0.1451 | ±0.0034 |

## Limits

As a test, six supercells were drawn from the harmonic phonons' own distribution of displacements, with zero-point motion. This is the rms force that the harmonic constants miss in them, as a share of the whole, at the first of 100, 300 and 600 K where it passes 40%. The test's supercell is smaller than the phonons', and has harmonic constants of its own. A large share need not shift an element's mean frequency much.

| T (K) | All atoms of F1 | Li | Cl | Cr | Cu | Ga |
| --- | --- | --- | --- | --- | --- | --- |
| 100 | 28% | 31% | 28% | 20% | 56% | 18% |
| 300 | 88% | 51% | 88% | 29% | 98% | 28% |

The bars cover the sampling alone. Incoherent scattering, absorption, scattering by several phonons and the modes' widths are left out, as is which Q and E an instrument can reach. In F1 88% of the rms force at 300 K isn't harmonic, so its values at that temperature and above are rough. For Cu in F1 56% of the rms force isn't harmonic at 100 K, so that element's motion is rough from there. No separate long-range electric term is added to the phonons, so the splitting of longitudinal from transverse optical modes is missing at Γ and rough near it. The potential has no spins, and magnetic scattering is left out.
